# Thermoelectric transport: Rb3Cu2SeBr3, polymorph S1

The bands are VASP's, in r²SCAN, with a Hubbard U where the polymorph has one.

The nominal charges in Rb3Cu2SeBr3 are Rb +1, Cu +1, Se -2 and Br -1.

## Thermoelectric transport in Rb3Cu2SeBr3 (S1)

The values are those of state S1, which stands for the polymorph. The bands, and any rates of scattering, are those of the calculation of the carriers.

### From the bands alone

The Seebeck coefficient S is the mean entropy that a carrier takes with it, over its charge. It depends on how the time between collisions changes with energy, and not on its size, so with few carriers, all of one kind, the bands nearly settle it. Rigid bands are filled to each doping. Two simple models show how much it hangs on the scattering: one time for all carriers, and a rate in proportion to the density of states, as sound waves give. σ/τ is the conductivity for each second of that one time. A mean S is tr(σS)/tr σ, in which each direction counts by its conductivity, so off-diagonal terms can put it outside the three entries shown. The second model's rate can turn the sign of S, which is that model's doing and no prediction. Where heat excites about as many carriers as the doping gives, electrons and holes cancel in S, which then hangs on the gap and on the ratio of their times.

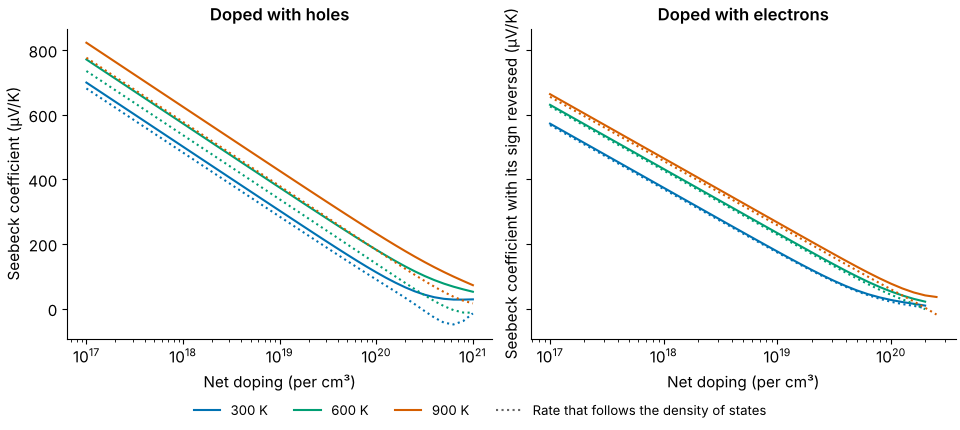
The Seebeck coefficient of Rb3Cu2SeBr3 (S1) from its bands alone, for grains side by side. Solid lines give every carrier the same time between collisions, and dotted ones a rate of scattering in proportion to the density of states.

With holes, BoltzTraP2's sums give the following, with S in μV/K:

| T (K) | Net doping per cm³ | Fermi level into the band (eV) | S xx | S yy | S zz | Mean S | Mean S in the second model | σ/τ (S/(m s)) |
| --- | --- | --- | --- | --- | --- | --- | --- | --- |
| 300 | 10¹⁷ | −0.159 | +699 | +701 | +581 | +699 | +681 | 2.43×10¹⁵ |
| 300 | 3×10¹⁷ | −0.131 | +604 | +606 | +487 | +605 | +586 | 7.30×10¹⁵ |
| 300 | 10¹⁸ | −0.100 | +500 | +503 | +383 | +501 | +483 | 2.43×10¹⁶ |
| 300 | 3×10¹⁸ | −0.071 | +406 | +408 | +289 | +406 | +388 | 7.28×10¹⁶ |
| 300 | 10¹⁹ | −0.038 | +302 | +305 | +189 | +303 | +285 | 2.41×10¹⁷ |
| 300 | 3×10¹⁹ | −0.004 | +208 | +212 | +111 | +209 | +191 | 7.09×10¹⁷ |
| 300 | 10²⁰ | +0.046 | +110 | +117 | +102 | +112 | +90 | 2.19×10¹⁸ |
| 300 | 3×10²⁰ | +0.123 | +42 | +54 | +156 | +45 | −3 | 4.90×10¹⁸ |
| 300 | 10²¹ | +0.224 | +22 | +42 | +52 | +29 | −15 | 7.44×10¹⁸ |
| 600 | 10¹⁷ | −0.366 | +767 | +780 | +776 | +771 | +735 | 1.82×10¹⁵ |
| 600 | 3×10¹⁷ | −0.309 | +673 | +685 | +681 | +676 | +640 | 5.44×10¹⁵ |
| 600 | 10¹⁸ | −0.247 | +569 | +582 | +578 | +572 | +537 | 1.81×10¹⁶ |
| 600 | 3×10¹⁸ | −0.190 | +474 | +487 | +485 | +478 | +442 | 5.43×10¹⁶ |
| 600 | 10¹⁹ | −0.127 | +371 | +384 | +386 | +374 | +338 | 1.79×10¹⁷ |
| 600 | 3×10¹⁹ | −0.066 | +277 | +291 | +306 | +281 | +243 | 5.26×10¹⁷ |
| 600 | 10²⁰ | +0.007 | +178 | +193 | +242 | +182 | +139 | 1.61×10¹⁸ |
| 600 | 3×10²⁰ | +0.091 | +98 | +118 | +190 | +104 | +45 | 3.80×10¹⁸ |
| 600 | 10²¹ | +0.214 | +46 | +65 | +92 | +52 | −13 | 7.20×10¹⁸ |
| 900 | 10¹⁷ | −0.602 | +817 | +835 | +880 | +823 | +776 | 1.30×10¹⁵ |
| 900 | 3×10¹⁷ | −0.516 | +723 | +740 | +785 | +728 | +681 | 3.89×10¹⁵ |
| 900 | 10¹⁸ | −0.423 | +619 | +637 | +681 | +624 | +578 | 1.30×10¹⁶ |
| 900 | 3×10¹⁸ | −0.337 | +524 | +542 | +587 | +530 | +483 | 3.88×10¹⁶ |
| 900 | 10¹⁹ | −0.243 | +421 | +439 | +485 | +426 | +379 | 1.28×10¹⁷ |
| 900 | 3×10¹⁹ | −0.156 | +327 | +345 | +394 | +332 | +285 | 3.78×10¹⁷ |
| 900 | 10²⁰ | −0.055 | +227 | +245 | +301 | +232 | +181 | 1.18×10¹⁸ |
| 900 | 3×10²⁰ | +0.049 | +142 | +162 | +220 | +148 | +90 | 2.99×10¹⁸ |
| 900 | 10²¹ | +0.195 | +67 | +84 | +125 | +72 | +16 | 6.53×10¹⁸ |

With four different tenths of the k-points left out of the fit, the mean S at 300 K and 10¹⁹ holes per cm³ is +303.5, +302.8, +303.1 and +303.4.

With electrons, BoltzTraP2's sums give the following, with S in μV/K:

| T (K) | Net doping per cm³ | Fermi level into the band (eV) | S xx | S yy | S zz | Mean S | Mean S in the second model | σ/τ (S/(m s)) |
| --- | --- | --- | --- | --- | --- | --- | --- | --- |
| 300 | 10¹⁷ | −0.120 | −573 | −571 | −551 | −572 | −568 | 6.74×10¹⁵ |
| 300 | 3×10¹⁷ | −0.091 | −478 | −476 | −457 | −478 | −473 | 2.02×10¹⁶ |
| 300 | 10¹⁸ | −0.059 | −374 | −372 | −355 | −374 | −370 | 6.74×10¹⁶ |
| 300 | 3×10¹⁸ | −0.028 | −280 | −278 | −266 | −279 | −275 | 2.02×10¹⁷ |
| 300 | 10¹⁹ | +0.012 | −177 | −175 | −183 | −177 | −174 | 6.73×10¹⁷ |
| 300 | 3×10¹⁹ | +0.073 | −89 | −89 | −160 | −89 | −87 | 2.01×10¹⁸ |
| 300 | 10²⁰ | +0.239 | −27 | −27 | −291 | −27 | −21 | 6.09×10¹⁸ |
| 600 | 10¹⁷ | −0.276 | −630 | −630 | −1039 | −630 | −626 | 6.62×10¹⁵ |
| 600 | 3×10¹⁷ | −0.219 | −536 | −535 | −944 | −536 | −531 | 1.99×10¹⁶ |
| 600 | 10¹⁸ | −0.156 | −432 | −432 | −841 | −432 | −427 | 6.62×10¹⁶ |
| 600 | 3×10¹⁸ | −0.097 | −337 | −337 | −747 | −337 | −332 | 1.98×10¹⁷ |
| 600 | 10¹⁹ | −0.026 | −234 | −234 | −645 | −234 | −229 | 6.59×10¹⁷ |
| 600 | 3×10¹⁹ | +0.059 | −140 | −141 | −537 | −140 | −135 | 1.95×10¹⁸ |
| 600 | 10²⁰ | +0.236 | −52 | −58 | −297 | −53 | −43 | 5.92×10¹⁸ |
| 900 | 10¹⁷ | −0.447 | −663 | −667 | −989 | −663 | −655 | 6.40×10¹⁵ |
| 900 | 3×10¹⁷ | −0.362 | −568 | −572 | −894 | −569 | −561 | 1.92×10¹⁶ |
| 900 | 10¹⁸ | −0.267 | −464 | −468 | −789 | −465 | −457 | 6.40×10¹⁶ |
| 900 | 3×10¹⁸ | −0.180 | −369 | −374 | −692 | −370 | −362 | 1.92×10¹⁷ |
| 900 | 10¹⁹ | −0.078 | −266 | −270 | −581 | −266 | −258 | 6.35×10¹⁷ |
| 900 | 3×10¹⁹ | +0.033 | −171 | −177 | −461 | −172 | −162 | 1.87×10¹⁸ |
| 900 | 10²⁰ | +0.225 | −74 | −91 | −264 | −77 | −60 | 5.61×10¹⁸ |

With four different tenths of the k-points left out of the fit, the mean S at 300 K and 10¹⁹ electrons per cm³ is −176.5, −176.0, −176.4 and −175.4.

### With calculated scattering

The power factor S²σ needs the time between collisions, which the calculation of the mobility gave state by state. The figure of merit is zT = S²σT/(κₑ + κₗ), where κₑ is the heat that the carriers conduct and κₗ the lattice's. The means are for grains side by side, which is the most that a polycrystal can conduct. In their Seebeck coefficient each direction counts by its conductivity, whereas AMSET's printout, shown with the mobility, has the plain mean. By convention here, the highest power factor is sought only where the Seebeck coefficient is at least 100 μV/K in size, and the highest zT at any doping. L = κₑ/σT is the Lorenz number, which tends to π²k²/3e² in a metal. The lattice's conductivity is the polymorph's mean from its phonons in the learned potential, with that calculation's limits, which grow when it is hot: 1.1 W/(m K) at 300 K, 0.74 W/(m K) at 600 K and 0.59 W/(m K) at 900 K.

The values below are from the first mesh, which may be too coarse along the carriers' lightest axis. A later run of AMSET, on a mesh fitted to the carriers' masses, replaces the holes' conductivity, Seebeck coefficient, power factor and zT at 300 K wherever it has values. It's printed at the end of the first output on this polymorph's mobility. The figures show the first mesh.

With holes at 300 K, the tensors that AMSET returned give:

| Holes per cm³ | σ (S/cm) | S (μV/K) | S²σ (μW/(cm K²)) | κₑ (W/(m K)) | L (10⁻⁸ V²/K²) | zT |
| --- | --- | --- | --- | --- | --- | --- |
| 3×10¹⁷ | 0.168 | +599 | 0.0604 | 7.23×10⁻⁵ | 1.43 | 0.0016 |
| 10¹⁸ | 0.545 | +497 | 0.135 | 2.36×10⁻⁴ | 1.44 | 0.0036 |
| 3×10¹⁸ | 1.57 | +405 | 0.258 | 6.86×10⁻⁴ | 1.45 | 0.0068 |
| 10¹⁹ | 4.98 | +304 | 0.460 | 0.00221 | 1.48 | 0.012 |
| 3×10¹⁹ | 14.1 | +212 | 0.634 | 0.00649 | 1.54 | 0.017 |
| 10²⁰ | 41.4 | +118 | 0.576 | 0.0203 | 1.64 | 0.015 |
| 3×10²⁰ | 89.9 | +41 | 0.149 | 0.0493 | 1.83 | 0.0038 |
| 10²¹ | 117 | +28 | 0.0910 | 0.0895 | 2.56 | 0.0022 |

The power factor peaks, between those rows, at 0.664 μW/(cm K²), with 5.1×10¹⁹ holes per cm³ and S = +170 μV/K. The coarser mesh gives 0.660. The figure of merit peaks, between those rows, at 0.0174, with 4.8×10¹⁹ holes per cm³ and S = +175 μV/K. The coarser mesh gives 0.0173. The best row has zT = 6.34×10⁻⁵ W/(m K²) × 300 K / (0.00649 + 1.13) W/(m K) = 0.017.

With holes at 600 K, the tensors that AMSET returned give:

| Holes per cm³ | σ (S/cm) | S (μV/K) | S²σ (μW/(cm K²)) | κₑ (W/(m K)) | L (10⁻⁸ V²/K²) | zT |
| --- | --- | --- | --- | --- | --- | --- |
| 3×10¹⁷ | 0.0610 | +674 | 0.0277 | 4.49×10⁻⁵ | 1.23 | 0.0023 |
| 10¹⁸ | 0.201 | +571 | 0.0655 | 1.48×10⁻⁴ | 1.22 | 0.0053 |
| 3×10¹⁸ | 0.592 | +477 | 0.135 | 4.35×10⁻⁴ | 1.23 | 0.011 |
| 10¹⁹ | 1.90 | +375 | 0.267 | 0.00141 | 1.23 | 0.022 |
| 3×10¹⁹ | 5.41 | +282 | 0.430 | 0.00410 | 1.26 | 0.035 |
| 10²⁰ | 16.1 | +182 | 0.534 | 0.0131 | 1.35 | 0.043 |
| 3×10²⁰ | 36.8 | +101 | 0.376 | 0.0355 | 1.61 | 0.029 |
| 10²¹ | 64.6 | +52 | 0.173 | 0.0807 | 2.08 | 0.013 |

The power factor peaks, between those rows, at 0.535 μW/(cm K²), with 9.4×10¹⁹ holes per cm³ and S = +187 μV/K. The coarser mesh gives 0.521. The figure of merit peaks, between those rows, at 0.0429, with 8.8×10¹⁹ holes per cm³ and S = +192 μV/K. The coarser mesh gives 0.0418. The best row has zT = 5.34×10⁻⁵ W/(m K²) × 600 K / (0.0131 + 0.737) W/(m K) = 0.043.

With holes at 900 K, the tensors that AMSET returned give:

| Holes per cm³ | σ (S/cm) | S (μV/K) | S²σ (μW/(cm K²)) | κₑ (W/(m K)) | L (10⁻⁸ V²/K²) | zT |
| --- | --- | --- | --- | --- | --- | --- |
| 3×10¹⁷ | 0.0276 | +729 | 0.0147 | 2.92×10⁻⁵ | 1.18 | 0.0023 |
| 10¹⁸ | 0.0912 | +625 | 0.0357 | 9.61×10⁻⁵ | 1.17 | 0.0055 |
| 3×10¹⁸ | 0.270 | +531 | 0.0762 | 2.84×10⁻⁴ | 1.17 | 0.012 |
| 10¹⁹ | 0.875 | +428 | 0.161 | 9.25×10⁻⁴ | 1.17 | 0.025 |
| 3×10¹⁹ | 2.51 | +335 | 0.282 | 0.00269 | 1.19 | 0.043 |
| 10²⁰ | 7.62 | +235 | 0.421 | 0.00856 | 1.25 | 0.064 |
| 3×10²⁰ | 18.8 | +150 | 0.425 | 0.0236 | 1.39 | 0.063 |
| 10²¹ | 39.7 | +78 | 0.241 | 0.0595 | 1.67 | 0.034 |

The power factor peaks, between those rows, at 0.447 μW/(cm K²), with 1.8×10²⁰ holes per cm³ and S = +186 μV/K. The coarser mesh gives 0.452. The figure of merit peaks, between those rows, at 0.0671, with 1.7×10²⁰ holes per cm³ and S = +191 μV/K. The coarser mesh gives 0.0678. The best row has zT = 4.21×10⁻⁵ W/(m K²) × 900 K / (0.00856 + 0.585) W/(m K) = 0.064.

With electrons at 300 K, the tensors that AMSET returned give:

| Electrons per cm³ | σ (S/cm) | S (μV/K) | S²σ (μW/(cm K²)) | κₑ (W/(m K)) | L (10⁻⁸ V²/K²) | zT |
| --- | --- | --- | --- | --- | --- | --- |
| 3×10¹⁷ | 0.726 | −483 | 0.170 | 3.87×10⁻⁴ | 1.78 | 0.0045 |
| 10¹⁸ | 2.32 | −384 | 0.342 | 0.00125 | 1.79 | 0.0091 |
| 3×10¹⁸ | 6.70 | −293 | 0.575 | 0.00366 | 1.82 | 0.015 |
| 10¹⁹ | 21.7 | −195 | 0.825 | 0.0124 | 1.90 | 0.022 |
| 3×10¹⁹ | 66.6 | −112 | 0.834 | 0.0410 | 2.05 | 0.021 |
| 10²⁰ | 255 | −42 | 0.456 | 0.174 | 2.27 | 0.010 |

The power factor peaks, between those rows, at 0.867 μW/(cm K²), with 1.7×10¹⁹ electrons per cm³ and S = −155 μV/K. The coarser mesh gives 0.867. The figure of merit peaks, between those rows, at 0.0226, with 1.6×10¹⁹ electrons per cm³ and S = −159 μV/K. The coarser mesh gives 0.0226. The best row has zT = 8.25×10⁻⁵ W/(m K²) × 300 K / (0.0124 + 1.13) W/(m K) = 0.022.

With electrons at 600 K, the tensors that AMSET returned give:

| Electrons per cm³ | σ (S/cm) | S (μV/K) | S²σ (μW/(cm K²)) | κₑ (W/(m K)) | L (10⁻⁸ V²/K²) | zT |
| --- | --- | --- | --- | --- | --- | --- |
| 3×10¹⁷ | 0.430 | −551 | 0.130 | 4.21×10⁻⁴ | 1.63 | 0.011 |
| 10¹⁸ | 1.41 | −448 | 0.284 | 0.00139 | 1.64 | 0.023 |
| 3×10¹⁸ | 4.17 | −355 | 0.527 | 0.00414 | 1.65 | 0.043 |
| 10¹⁹ | 13.7 | −254 | 0.880 | 0.0139 | 1.69 | 0.070 |
| 3×10¹⁹ | 41.2 | −162 | 1.09 | 0.0443 | 1.79 | 0.084 |
| 10²⁰ | 143 | −71 | 0.713 | 0.169 | 1.97 | 0.047 |

The power factor peaks, between those rows, at 1.09 μW/(cm K²), with 3.3×10¹⁹ electrons per cm³ and S = −155 μV/K. The coarser mesh gives 1.08. The figure of merit peaks, between those rows, at 0.0836, with 2.8×10¹⁹ electrons per cm³ and S = −167 μV/K. The coarser mesh gives 0.0828. The best row has zT = 1.09×10⁻⁴ W/(m K²) × 600 K / (0.0443 + 0.737) W/(m K) = 0.084.

With electrons at 900 K, the tensors that AMSET returned give:

| Electrons per cm³ | σ (S/cm) | S (μV/K) | S²σ (μW/(cm K²)) | κₑ (W/(m K)) | L (10⁻⁸ V²/K²) | zT |
| --- | --- | --- | --- | --- | --- | --- |
| 3×10¹⁷ | 0.306 | −583 | 0.104 | 3.98×10⁻⁴ | 1.44 | 0.016 |
| 10¹⁸ | 1.01 | −480 | 0.233 | 0.00132 | 1.44 | 0.036 |
| 3×10¹⁸ | 3.01 | −386 | 0.448 | 0.00394 | 1.45 | 0.068 |
| 10¹⁹ | 9.90 | −283 | 0.793 | 0.0131 | 1.47 | 0.12 |
| 3×10¹⁹ | 29.4 | −190 | 1.06 | 0.0404 | 1.53 | 0.15 |
| 10²⁰ | 94.8 | −89 | 0.747 | 0.138 | 1.62 | 0.093 |

The power factor peaks, between those rows, at 1.07 μW/(cm K²), with 3.6×10¹⁹ electrons per cm³ and S = −174 μV/K. The coarser mesh gives 1.05. The figure of merit peaks, between those rows, at 0.152, with 3.1×10¹⁹ electrons per cm³ and S = −186 μV/K. The coarser mesh gives 0.150. The best row has zT = 1.06×10⁻⁴ W/(m K²) × 900 K / (0.0404 + 0.585) W/(m K) = 0.15.

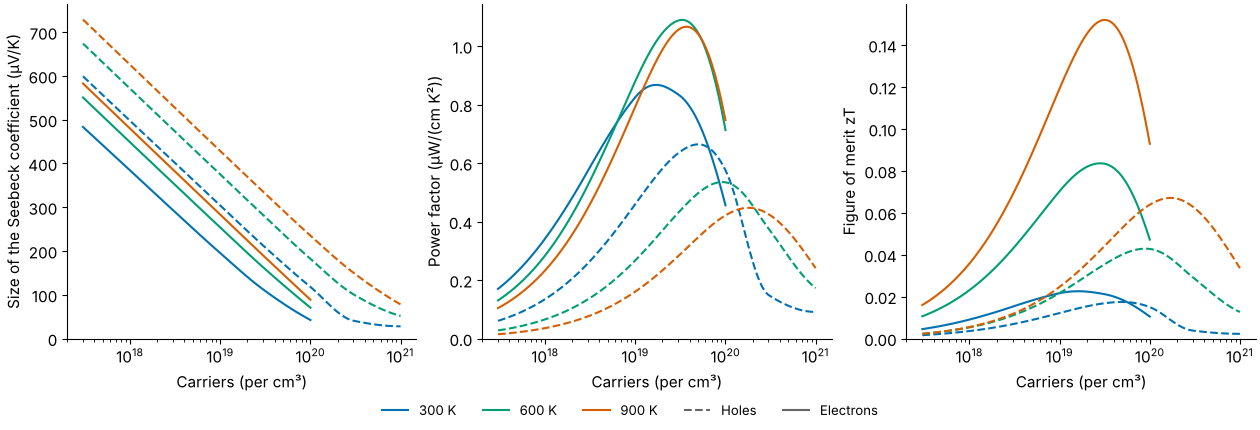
The Seebeck coefficient, power factor and figure of merit of Rb3Cu2SeBr3 (S1) against doping, for grains side by side, with calculated scattering rates. Each curve ends at 10²¹ per cm³, or sooner where the Fermi level lies too deep in the band for these sums. The free path is too short for the Boltzmann equation for holes at 300, 600 and 900 K.

### Limits

The error bar on a Seebeck coefficient from the bands alone is its largest change when a tenth of the k-points is left out of the fit. An error bar on a value with calculated scattering is its change on a coarser mesh. That covers the sampling alone, and not the functional or the model. The holes' coupling to polar phonons is α = 3.6, and AMSET's rates are only of the first order in it, so their mobility from the Boltzmann equation is rough. The electrons' coupling to polar phonons is α = 2.2, and AMSET's rates are only of the first order in it, so their mobility from the Boltzmann equation is rough. Along [0 0 1] the holes' mass is over 3, so their motion that way would be by hopping, and band transport's values along it aren't to be believed. Along [0 0 1] the electrons' mass is over 3, so their motion that way would be by hopping, and band transport's values along it aren't to be believed. At 300, 600 and 900 K the holes' free path is no more than an atomic spacing, so the Boltzmann equation fails there, with all that rests on it. Two of the holes' bands meet within 0.1 eV of the edge. The series rounds such a crossing, which can move the mass by more than its error bar. Spin–orbit coupling is left out of S1, though heavy elements make up much of a band edge in the run that relaxed the cell, so that side's mass is uncertain. The error bar on zT also has that of the lattice's conductivity, 9% at 300 K and taken as the same share when hot, added in quadrature. A power factor is only as good as the mobility, whose limits it shares, and so is zT. The bands are taken as rigid, and as they are at 0 K. Whether the crystal can be doped so far, or survives these temperatures, isn't decided here.

Further known sources of error: the mesh of k-points or wave vectors.
